# Infrared spectrum and reflectivity: BaSr2Br3Cl3, polymorph F1

The nominal charges in BaSr2Br3Cl3 are Ba +2, Sr +2, Br -1 and Cl -1.

Polymorph F1 of BaSr2Br3Cl3 has several orderings, and each that is calculated stands for those nearest to it. At 300 K, ordering F1-22 (P1) stands for 92% of the polymorph. Orderings that stand for the other 8% weren't taken further.

## The lines

A vibration absorbs infrared light if it moves charge. Its dipole p is the sum over the atoms of the Born charge times the mass-weighted eigenvector over the root of the mass. The modes are from r²SCAN+rVV10 and the Born charges from r²SCAN, both in our DFT code. A line's strength, averaged over directions, is 974.88 |p|² in km/mol of cells, with p in e/√amu. For the strongest, at 171 cm⁻¹ (A), that is 974.88 × 0.64661 = 630.4 km/mol, or 157.6 for each of the cell's 4 formula units.

| cm⁻¹ | µm | Symmetry | Strength (km/mol per formula unit) | Share of all (%) | Share along x, y, z (%) | Kinetic energy and motion |
| --- | --- | --- | --- | --- | --- | --- |
| 44.8 | 223.3 | A | 0.867 | 0.1 | 0 76 24 | Br 36%, Sr 34%, Cl 17% |
| 47.1 | 212.3 | A | 0.0439 | 0.0 | 60 1 40 | Br 36%, Ba 28%, Sr 21% |
| 54.0 | 185.3 | A | 1.53 | 0.1 | 77 13 10 | Br 37%, Sr 32%, Ba 18% |
| 55.0 | 181.8 | A | 0.552 | 0.0 | 9 39 52 | Sr 43%, Br 26%, Ba 20% |
| 55.0 | 181.7 | A | 1.87 | 0.2 | 20 80 0 | Sr 37%, Br 36%, Ba 18% |
| 56.8 | 175.9 | A | 2.56 | 0.2 | 11 51 38 | Sr 42%, Br 28%, Ba 18% |
| 58.6 | 170.7 | A | 2.25 | 0.2 | 22 56 22 | Sr 34%, Ba 33%, Br 24% |
| 59.9 | 166.9 | A | 1.15 | 0.1 | 45 26 29 | Br 38%, Sr 29%, Ba 20% |
| 61.4 | 162.9 | A | 0.352 | 0.0 | 18 24 57 | Sr 41%, Ba 33%, Br 18% |
| 62.0 | 161.4 | A | 0.324 | 0.0 | 6 89 5 | Ba 34%, Sr 30%, Br 28% |
| 63.5 | 157.5 | A | 0.698 | 0.1 | 22 65 13 | Br 38%, Sr 29%, Ba 23% |
| 65.2 | 153.4 | A | 0.908 | 0.1 | 63 35 2 | Br 43%, Ba 24%, Sr 21% |
| 66.1 | 151.3 | A | 4.23 | 0.3 | 56 42 3 | Br 42%, Ba 25%, Sr 21% |
| 66.6 | 150.1 | A | 3.89 | 0.3 | 83 17 0 | Br 34%, Ba 34%, Sr 22% |
| 67.5 | 148.1 | A | 0.204 | 0.0 | 6 91 2 | Sr 44%, Ba 24%, Br 24% |
| 68.3 | 146.4 | A | 0.535 | 0.0 | 0 98 2 | Ba 39%, Sr 35%, Br 18% |
| 70.2 | 142.4 | A | 9.64 | 0.8 | 2 54 44 | Sr 40%, Br 32%, Ba 17% |
| 70.3 | 142.3 | A | 2.05 | 0.2 | 61 4 35 | Sr 44%, Br 32% |
| 71.8 | 139.3 | A | 2.19 | 0.2 | 70 30 0 | Sr 40%, Br 29%, Ba 21% |
| 73.3 | 136.5 | A | 6.25 | 0.5 | 56 1 44 | Br 48%, Sr 33% |
| 73.5 | 136.1 | A | 1.00 | 0.1 | 22 72 6 | Br 57%, Sr 28% |
| 75.1 | 133.2 | A | 3.21 | 0.3 | 60 36 4 | Br 53%, Sr 29% |
| 76.1 | 131.5 | A | 3.68 | 0.3 | 30 51 19 | Br 53%, Sr 35% |
| 77.6 | 128.8 | A | 1.68 | 0.1 | 6 4 91 | Br 57%, Sr 25% |
| 78.3 | 127.7 | A | 5.63 | 0.5 | 36 3 61 | Br 63%, Sr 19% |
| 78.8 | 126.9 | A | 2.09 | 0.2 | 27 26 48 | Br 66%, Sr 21% |
| 79.4 | 125.9 | A | 0.333 | 0.0 | 58 1 41 | Br 71%, Sr 16% |
| 82.2 | 121.6 | A | 6.14 | 0.5 | 56 40 4 | Br 72%, Sr 16% |
| 82.7 | 120.9 | A | 8.05 | 0.7 | 12 9 80 | Br 76%, Sr 17% |
| 83.8 | 119.3 | A | 3.85 | 0.3 | 15 52 33 | Br 68%, Sr 19% |
| 84.3 | 118.6 | A | 5.20 | 0.4 | 1 41 58 | Br 68%, Sr 20% |
| 84.9 | 117.8 | A | 3.41 | 0.3 | 61 18 21 | Br 72%, Sr 17% |
| 86.3 | 115.9 | A | 10.6 | 0.9 | 38 42 20 | Br 73%, Sr 18% |
| 87.5 | 114.3 | A | 8.34 | 0.7 | 70 26 4 | Br 63%, Sr 18% |
| 87.7 | 114.1 | A | 1.52 | 0.1 | 35 35 31 | Br 76%, Sr 15% |
| 89.5 | 111.8 | A | 3.63 | 0.3 | 26 3 71 | Br 59%, Sr 22% |
| 90.7 | 110.3 | A | 2.67 | 0.2 | 66 22 11 | Br 79% |
| 91.6 | 109.1 | A | 16.6 | 1.4 | 85 14 1 | Br 72%, Sr 16% |
| 92.2 | 108.4 | A | 15.9 | 1.3 | 3 0 97 | Br 76%, Sr 17% |
| 93.3 | 107.2 | A | 0.710 | 0.1 | 0 48 51 | Br 80% |
| 94.9 | 105.4 | A | 25.9 | 2.1 | 6 71 23 | Br 70%, Sr 17% |
| 95.5 | 104.8 | A | 49.3 | 4.1 | 57 20 24 | Br 69%, Sr 24% |
| 96.2 | 104.0 | A | 24.7 | 2.0 | 28 34 38 | Br 76% |
| 96.5 | 103.6 | A | 12.2 | 1.0 | 1 79 20 | Br 53%, Sr 27%, Ba 16% |
| 97.7 | 102.4 | A | 11.0 | 0.9 | 96 2 2 | Br 78% |
| 98.7 | 101.3 | A | 3.28 | 0.3 | 95 0 5 | Br 52%, Sr 33% |
| 99.3 | 100.7 | A | 21.7 | 1.8 | 0 36 63 | Br 62%, Sr 21% |
| 100.1 | 99.9 | A | 30.1 | 2.5 | 63 18 19 | Br 61%, Sr 25% |
| 100.6 | 99.4 | A | 18.8 | 1.5 | 12 7 80 | Br 75% |
| 101.1 | 98.9 | A | 27.3 | 2.2 | 3 1 96 | Br 70%, Sr 22% |
| 101.7 | 98.3 | A | 43.7 | 3.6 | 23 35 42 | Br 70%, Sr 18% |
| 102.5 | 97.6 | A | 14.1 | 1.2 | 6 81 14 | Br 60%, Sr 23% |
| 103.3 | 96.8 | A | 22.9 | 1.9 | 8 70 22 | Br 68%, Sr 19% |
| 105.4 | 94.9 | A | 31.2 | 2.6 | 58 6 36 | Br 61%, Sr 27% |
| 107.0 | 93.5 | A | 43.2 | 3.6 | 69 23 8 | Br 59%, Sr 20%, Ba 18% |
| 107.6 | 92.9 | A | 18.2 | 1.5 | 87 6 7 | Br 71%, Sr 16% |
| 109.7 | 91.2 | A | 17.7 | 1.5 | 8 42 50 | Br 64%, Ba 19% |
| 111.0 | 90.1 | A | 6.88 | 0.6 | 99 1 0 | Ba 34%, Br 33%, Sr 27% |
| 113.2 | 88.4 | A | 28.2 | 2.3 | 47 28 25 | Br 45%, Sr 28%, Ba 22% |
| 114.1 | 87.7 | A | 0.529 | 0.0 | 37 6 57 | Sr 61%, Ba 27% |
| 115.7 | 86.4 | A | 0.251 | 0.0 | 70 26 4 | Sr 53%, Ba 29% |
| 116.9 | 85.5 | A | 0.759 | 0.1 | 45 55 0 | Sr 62%, Ba 17%, Br 16% |
| 117.7 | 85.0 | A | 10.2 | 0.8 | 0 83 17 | Sr 53%, Br 25%, Ba 17% |
| 120.6 | 82.9 | A | 0.856 | 0.1 | 45 36 19 | Sr 46%, Ba 26%, Cl 17% |
| 122.9 | 81.4 | A | 0.217 | 0.0 | 65 32 3 | Sr 66% |
| 123.7 | 80.8 | A | 0.871 | 0.1 | 0 96 4 | Sr 67% |
| 126.5 | 79.1 | A | 0.630 | 0.1 | 23 24 53 | Sr 67%, Ba 20% |
| 128.0 | 78.1 | A | 0.500 | 0.0 | 14 80 6 | Sr 72%, Ba 16% |
| 139.5 | 71.7 | A | 1.42 | 0.1 | 75 2 23 | Sr 67%, Ba 19% |
| 152.1 | 65.8 | A | 13.7 | 1.1 | 81 8 11 | Cl 81%; stretches Sr–Cl |
| 153.2 | 65.3 | A | 27.8 | 2.3 | 71 0 29 | Cl 79%; stretches Sr–Cl |
| 154.1 | 64.9 | A | 8.12 | 0.7 | 50 28 23 | Cl 82%; stretches Sr–Cl |
| 155.5 | 64.3 | A | 45.4 | 3.7 | 72 0 27 | Cl 82%; stretches Sr–Cl |
| 158.3 | 63.2 | A | 4.72 | 0.4 | 40 58 3 | Cl 83%; stretches Sr–Cl |
| 158.9 | 63.0 | A | 22.0 | 1.8 | 18 72 10 | Cl 81%; stretches Sr–Cl |
| 162.1 | 61.7 | A | 3.00 | 0.2 | 1 60 38 | Cl 81%; stretches Sr–Cl |
| 164.0 | 61.0 | A | 6.15 | 0.5 | 12 80 8 | Cl 82%; stretches Sr–Cl and Ba–Cl |
| 165.0 | 60.6 | A | 6.53 | 0.5 | 76 14 10 | Cl 83%; stretches Sr–Cl |
| 166.9 | 59.9 | A | 16.2 | 1.3 | 14 29 58 | Cl 83%; stretches Sr–Cl |
| 168.3 | 59.4 | A | 21.6 | 1.8 | 68 32 0 | Cl 82%; stretches Ba–Cl and Sr–Cl |
| 171.0 | 58.5 | A | 158 | 13.0 | 21 7 71 | Cl 82%; stretches Sr–Cl |
| 175.0 | 57.1 | A | 0.713 | 0.1 | 15 84 1 | Cl 93%; stretches Sr–Cl and Ba–Cl |
| 177.0 | 56.5 | A | 10.1 | 0.8 | 24 20 56 | Cl 85%; stretches Sr–Cl |
| 179.9 | 55.6 | A | 5.19 | 0.4 | 84 16 0 | Cl 87%; stretches Ba–Cl and Sr–Cl |
| 181.3 | 55.2 | A | 0.376 | 0.0 | 2 40 58 | Cl 86%; stretches Sr–Cl |
| 181.7 | 55.0 | A | 10.5 | 0.9 | 19 56 25 | Cl 86%; stretches Sr–Cl |
| 182.7 | 54.7 | A | 2.71 | 0.2 | 0 56 43 | Cl 86%; stretches Sr–Cl |
| 186.4 | 53.7 | A | 38.4 | 3.2 | 2 83 15 | Cl 85%; stretches Sr–Cl |
| 188.2 | 53.1 | A | 4.18 | 0.3 | 10 73 17 | Cl 87%; stretches Sr–Cl |
| 189.1 | 52.9 | A | 4.65 | 0.4 | 8 90 2 | Cl 84%; stretches Sr–Cl |
| 190.9 | 52.4 | A | 10.0 | 0.8 | 6 93 1 | Cl 84%; stretches Sr–Cl |
| 191.9 | 52.1 | A | 0.773 | 0.1 | 5 35 60 | Cl 85%; stretches Sr–Cl |
| 193.2 | 51.8 | A | 0.640 | 0.1 | 8 13 79 | Cl 88%; stretches Ba–Cl and Sr–Cl |
| 194.0 | 51.6 | A | 1.26 | 0.1 | 0 16 84 | Cl 87%; stretches Sr–Cl |
| 195.7 | 51.1 | A | 61.4 | 5.1 | 1 84 16 | Cl 87%; stretches Ba–Cl and Sr–Cl |
| 196.0 | 51.0 | A | 1.18 | 0.1 | 78 14 9 | Cl 87%; stretches Ba–Cl and Sr–Cl |
| 197.0 | 50.8 | A | 48.1 | 4.0 | 2 81 17 | Cl 87%; stretches Ba–Cl and Sr–Cl |
| 198.9 | 50.3 | A | 0.858 | 0.1 | 50 47 2 | Cl 90%; stretches Sr–Cl and Ba–Cl |
| 199.5 | 50.1 | A | 39.7 | 3.3 | 0 90 10 | Cl 86%; stretches Ba–Cl and Sr–Cl |
| 201.7 | 49.6 | A | 3.99 | 0.3 | 82 7 12 | Cl 87%; stretches Sr–Cl and Ba–Cl |
| 202.2 | 49.5 | A | 0.784 | 0.1 | 33 31 36 | Cl 89%; stretches Sr–Cl |
| 202.9 | 49.3 | A | 1.67 | 0.1 | 74 6 20 | Cl 91%; stretches Sr–Cl |
| 205.0 | 48.8 | A | 12.8 | 1.0 | 69 2 29 | Cl 88%; stretches Sr–Cl and Ba–Cl |
| 206.5 | 48.4 | A | 0.269 | 0.0 | 6 19 75 | Cl 87%; stretches Sr–Cl |
| 208.4 | 48.0 | A | 9.03 | 0.7 | 43 13 44 | Cl 87%; stretches Sr–Cl and Ba–Cl |

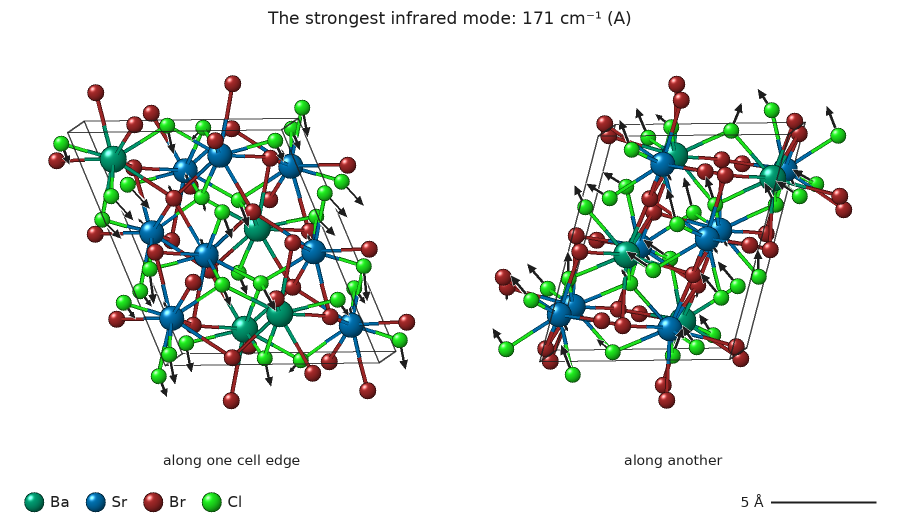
The strongest infrared mode of ordering F1-22 (P1), at 171 cm⁻¹ (A). Its kinetic energy and motion: Cl 82%; stretches Sr–Cl. The arrows give the atoms' displacements, much enlarged and seen along two edges of the cell. Those under 15% of the largest are left out.

## The spectrum

A line's oscillator tensor is S(αβ) = 4π(e²/4πε₀) p(α) p(β)/V, with e²/4πε₀ = 14.400 eV Å and V = 1019.87 Å³, times 521.47² to put it in cm⁻². With ε∞, from the permittivity's run, in the last row:

| cm⁻¹ | S xx | yy | zz | yz | xz | xy |
| --- | --- | --- | --- | --- | --- | --- |
| 44.8 | 0 | 130 | 41 | -73 | -4 | 7 |
| 47.1 | 5 | 0 | 3 | 0 | -4 | 0 |
| 54.0 | 232 | 40 | 31 | 35 | -84 | -96 |
| 55.0 | 9 | 43 | 57 | -49 | 23 | -20 |
| 55.0 | 75 | 294 | 0 | -10 | -5 | 148 |
| 56.8 | 56 | 261 | 191 | 223 | 104 | 121 |
| 58.6 | 99 | 248 | 97 | 155 | -98 | -157 |
| 59.9 | 102 | 59 | 67 | -63 | -83 | 77 |
| 61.4 | 13 | 17 | 40 | 26 | -23 | -15 |
| 62.0 | 4 | 57 | 3 | 13 | 4 | 15 |
| 63.5 | 31 | 90 | 18 | -40 | -23 | 53 |
| 65.2 | 113 | 64 | 3 | 15 | -19 | -85 |
| 66.1 | 467 | 348 | 21 | 86 | 100 | 403 |
| 66.6 | 638 | 131 | 1 | 8 | 19 | 289 |
| 67.5 | 3 | 37 | 1 | -6 | -2 | 10 |
| 68.3 | 0 | 104 | 2 | -14 | -1 | 6 |
| 70.2 | 31 | 1029 | 848 | 934 | 162 | 178 |
| 70.3 | 249 | 15 | 141 | 47 | -187 | -62 |
| 71.8 | 304 | 129 | 0 | 3 | 5 | 198 |
| 73.3 | 692 | 6 | 539 | 59 | -611 | -67 |
| 73.5 | 43 | 144 | 11 | -41 | -22 | 79 |
| 75.1 | 384 | 228 | 23 | 73 | 95 | 296 |
| 76.1 | 217 | 372 | 139 | -227 | 174 | -284 |
| 77.6 | 19 | 12 | 301 | 61 | 75 | 15 |
| 78.3 | 397 | 38 | 679 | -161 | 519 | -123 |
| 78.8 | 110 | 107 | 197 | 145 | -147 | -108 |
| 79.4 | 38 | 1 | 27 | -4 | -32 | 5 |
| 82.2 | 686 | 485 | 46 | -149 | 177 | -576 |
| 82.7 | 184 | 137 | 1272 | -418 | 484 | -159 |
| 83.8 | 113 | 397 | 251 | -316 | 169 | -212 |
| 84.3 | 11 | 426 | 592 | 502 | 81 | 69 |
| 84.9 | 413 | 123 | 139 | -131 | 239 | -225 |
| 86.3 | 797 | 888 | 412 | -605 | 573 | -841 |
| 87.5 | 1151 | 433 | 66 | -169 | 275 | -706 |
| 87.7 | 104 | 104 | 92 | 98 | 98 | 104 |
| 89.5 | 185 | 23 | 510 | -109 | 307 | -66 |
| 90.7 | 351 | 117 | 60 | 84 | 145 | 203 |
| 91.6 | 2795 | 470 | 16 | -88 | -215 | 1147 |
| 92.2 | 88 | 3 | 3060 | 89 | 519 | 15 |
| 93.3 | 0 | 68 | 72 | -70 | 5 | -5 |
| 94.9 | 302 | 3619 | 1201 | 2085 | -602 | -1045 |
| 95.5 | 5525 | 1935 | 2305 | -2112 | -3568 | 3270 |
| 96.2 | 1365 | 1672 | 1848 | -1758 | -1588 | 1511 |
| 96.5 | 24 | 1905 | 487 | 964 | -109 | -215 |
| 97.7 | 2098 | 45 | 37 | -41 | 280 | -307 |
| 98.7 | 618 | 2 | 29 | -7 | 135 | -30 |
| 99.3 | 7 | 1564 | 2732 | 2067 | -141 | -106 |
| 100.1 | 3756 | 1072 | 1140 | -1106 | 2069 | -2007 |
| 100.6 | 455 | 277 | 2991 | -910 | -1166 | 355 |
| 101.1 | 170 | 55 | 5171 | 532 | 938 | 97 |
| 101.7 | 2021 | 2992 | 3639 | -3300 | 2712 | -2459 |
| 102.5 | 161 | 2258 | 382 | -929 | 248 | -603 |
| 103.3 | 378 | 3165 | 997 | -1776 | -614 | 1094 |
| 105.4 | 3589 | 378 | 2201 | -912 | -2811 | 1164 |
| 107.0 | 5876 | 1983 | 701 | 1179 | 2030 | 3414 |
| 107.6 | 3129 | 215 | 256 | -235 | -895 | 821 |
| 109.7 | 287 | 1464 | 1762 | 1606 | -711 | -648 |
| 111.0 | 1345 | 16 | 0 | 3 | 23 | 147 |
| 113.2 | 2604 | 1569 | 1409 | 1487 | -1915 | -2021 |
| 114.1 | 39 | 7 | 59 | 20 | -48 | -16 |
| 115.7 | 35 | 13 | 2 | 5 | 8 | 21 |
| 116.9 | 67 | 83 | 0 | -2 | 2 | -75 |
| 117.7 | 0 | 1676 | 338 | 753 | 6 | 13 |
| 120.6 | 76 | 61 | 33 | 45 | -50 | -68 |
| 122.9 | 28 | 14 | 1 | -4 | 6 | -20 |
| 123.7 | 0 | 166 | 6 | 32 | 1 | 5 |
| 126.5 | 29 | 30 | 66 | -44 | -44 | 29 |
| 128.0 | 14 | 79 | 6 | -22 | -9 | 33 |
| 139.5 | 211 | 7 | 64 | -20 | -116 | 37 |
| 152.1 | 2195 | 217 | 300 | -255 | -812 | 690 |
| 153.2 | 3919 | 5 | 1574 | -91 | -2484 | 143 |
| 154.1 | 798 | 443 | 366 | -403 | -540 | 595 |
| 155.5 | 6507 | 27 | 2450 | -256 | -3993 | 417 |
| 158.3 | 371 | 538 | 25 | -115 | -96 | 447 |
| 158.9 | 785 | 3154 | 423 | 1155 | 576 | 1573 |
| 162.1 | 9 | 358 | 227 | -285 | 45 | -56 |
| 164.0 | 150 | 971 | 97 | 307 | -121 | -381 |
| 165.0 | 978 | 183 | 132 | -155 | -359 | 423 |
| 166.9 | 435 | 928 | 1852 | -1311 | 897 | -635 |
| 168.3 | 2916 | 1361 | 4 | -75 | 110 | -1992 |
| 171.0 | 6687 | 2252 | 22258 | -7080 | 12200 | -3881 |
| 175.0 | 21 | 118 | 2 | 15 | 6 | 50 |
| 177.0 | 488 | 398 | 1114 | -666 | 737 | -441 |
| 179.9 | 863 | 162 | 2 | -17 | 40 | -374 |
| 181.3 | 2 | 30 | 43 | -36 | 8 | -7 |
| 181.7 | 398 | 1160 | 522 | 778 | -456 | -680 |
| 182.7 | 1 | 304 | 232 | -266 | -17 | 20 |
| 186.4 | 189 | 6271 | 1135 | 2668 | 463 | 1089 |
| 188.2 | 81 | 608 | 139 | 291 | 106 | 221 |
| 189.1 | 74 | 832 | 14 | -110 | 33 | -248 |
| 190.9 | 118 | 1845 | 18 | -181 | -46 | 467 |
| 191.9 | 7 | 53 | 92 | 70 | -26 | -20 |
| 193.2 | 11 | 16 | 99 | -40 | 33 | -13 |
| 194.0 | 0 | 40 | 209 | 91 | -3 | -1 |
| 195.7 | 95 | 10172 | 1891 | 4386 | -424 | -984 |
| 196.0 | 181 | 32 | 20 | -25 | -61 | 76 |
| 197.0 | 162 | 7741 | 1618 | 3539 | 512 | 1121 |
| 198.9 | 86 | 81 | 4 | -17 | 18 | -83 |
| 199.5 | 27 | 7053 | 781 | 2347 | 146 | 440 |
| 201.7 | 644 | 51 | 94 | -70 | -246 | 182 |
| 202.2 | 51 | 48 | 56 | -52 | -53 | 49 |
| 202.9 | 246 | 19 | 66 | 35 | -127 | -69 |
| 205.0 | 1751 | 50 | 724 | -190 | -1126 | 295 |
| 206.5 | 3 | 10 | 40 | -20 | -12 | 6 |
| 208.4 | 769 | 237 | 781 | 430 | -775 | -427 |
| ε∞ | 3.337 | 3.340 | 3.343 | -0.001 | 0.006 | -0.003 |

Each line is a damped oscillator, which adds S/(ω₀² − ω² − iγω) to ε∞. A harmonic calculation gives no γ, so for drawing and tabulating the curves it is set to 3 cm⁻¹ plus 2% of ω₀, which is a setting and not a result. The peaks' heights rest on that, and their areas don't. With the complex index N = √ε, the reflectivity at normal incidence is |(N − 1)/(N + 1)|² and the absorption coefficient is 4πω Im N, with ω in cm⁻¹. Where a line is strong enough for its longitudinal frequency to lie well above it compared with the damping, the real part of the permittivity along its polarisation is negative over much of the range between the two, so light of that polarisation is strongly reflected there (a reststrahlen band), with a peak reflectivity that depends on the assumed damping. The permittivity has off-diagonal entries, which mix the polarisations, so these curves from its diagonal are approximate.

| cm⁻¹ | ε xx (real, imaginary) | ε yy (real, imaginary) | ε zz (real, imaginary) | Reflectivity along x, y, z (%) | Mean absorption (cm⁻¹) |
| --- | --- | --- | --- | --- | --- |
| 4 | 9.55, 0.01 | 8.91, 0.01 | 9.12, 0.01 | 26.1 24.8 25.3 | 0.102 |
| 8 | 9.58, 0.03 | 8.94, 0.02 | 9.15, 0.02 | 26.2 24.9 25.3 | 0.411 |
| 12 | 9.64, 0.04 | 8.99, 0.04 | 9.20, 0.04 | 26.3 25.0 25.4 | 0.944 |
| 16 | 9.72, 0.06 | 9.06, 0.05 | 9.27, 0.05 | 26.4 25.1 25.6 | 1.73 |
| 20 | 9.83, 0.07 | 9.17, 0.07 | 9.37, 0.06 | 26.7 25.3 25.7 | 2.81 |
| 24 | 9.96, 0.09 | 9.30, 0.09 | 9.49, 0.08 | 26.9 25.6 26.0 | 4.27 |
| 28 | 10.14, 0.12 | 9.47, 0.11 | 9.64, 0.10 | 27.2 26.0 26.3 | 6.23 |
| 32 | 10.35, 0.14 | 9.68, 0.15 | 9.83, 0.13 | 27.6 26.4 26.7 | 8.92 |
| 36 | 10.62, 0.18 | 9.98, 0.20 | 10.07, 0.16 | 28.1 27.0 27.1 | 12.9 |
| 40 | 10.97, 0.24 | 10.40, 0.33 | 10.38, 0.23 | 28.8 27.8 27.7 | 20.3 |
| 44 | 11.43, 0.33 | 10.82, 0.96 | 10.74, 0.46 | 29.6 28.6 28.4 | 48.6 |
| 48 | 12.06, 0.51 | 10.90, 0.69 | 11.04, 0.43 | 30.6 28.7 28.9 | 48.7 |
| 52 | 13.02, 1.19 | 12.12, 1.24 | 11.80, 0.68 | 32.2 30.8 30.2 | 96.4 |
| 56 | 12.61, 1.88 | 11.60, 3.24 | 12.18, 1.65 | 31.8 31.0 31.0 | 228 |
| 60 | 13.31, 1.99 | 10.80, 2.49 | 11.92, 1.56 | 32.8 29.2 30.6 | 220 |
| 64 | 15.15, 3.28 | 12.24, 2.78 | 13.11, 1.36 | 35.6 31.6 32.3 | 268 |
| 68 | 12.99, 4.62 | 12.19, 4.30 | 15.09, 2.80 | 33.8 32.5 35.4 | 455 |
| 72 | 14.10, 5.40 | 10.32, 4.46 | 13.75, 4.66 | 35.6 30.2 34.7 | 605 |
| 76 | 13.29, 5.24 | 11.23, 3.93 | 14.83, 4.79 | 34.6 31.0 36.0 | 604 |
| 80 | 15.17, 5.12 | 13.36, 3.79 | 14.89, 6.04 | 36.6 33.7 36.9 | 646 |
| 84 | 17.09, 7.55 | 14.07, 6.92 | 14.50, 8.51 | 39.9 36.8 38.5 | 1008 |
| 88 | 17.47, 10.76 | 13.69, 7.09 | 16.88, 7.91 | 42.3 36.5 39.9 | 1143 |
| 92 | 18.21, 16.32 | 18.76, 10.71 | 19.53, 15.37 | 46.7 43.1 46.6 | 1768 |
| 96 | 12.15, 25.16 | 10.77, 23.16 | 14.88, 22.48 | 52.7 51.4 50.7 | 3211 |
| 100 | 4.98, 23.05 | 5.92, 20.35 | 8.33, 33.09 | 53.0 50.2 58.4 | 3939 |
| 104 | 3.65, 20.66 | -5.47, 18.30 | -11.18, 20.52 | 51.6 58.8 66.3 | 4620 |
| 108 | -9.46, 23.04 | -5.45, 10.75 | -9.11, 11.05 | 64.7 56.4 65.2 | 4762 |
| 112 | -10.13, 12.04 | -4.04, 7.09 | -7.13, 7.04 | 66.7 52.3 64.2 | 4219 |
| 116 | -9.14, 5.43 | -2.95, 5.21 | -5.49, 3.73 | 74.2 47.8 66.9 | 3751 |
| 120 | -5.24, 2.55 | -3.04, 3.23 | -3.15, 2.02 | 72.6 53.0 62.7 | 3087 |
| 124 | -2.68, 1.61 | -1.18, 1.72 | -1.17, 1.27 | 62.8 39.3 44.2 | 2174 |
| 128 | -0.82, 1.21 | 0.18, 1.12 | 0.23, 0.98 | 37.1 13.6 12.1 | 1277 |
| 132 | 0.72, 1.04 | 1.31, 0.77 | 1.44, 0.80 | 6.4 2.9 3.2 | 645 |
| 136 | 2.16, 1.11 | 2.29, 0.65 | 2.53, 0.78 | 6.2 5.0 6.3 | 468 |
| 140 | 3.43, 1.44 | 3.17, 0.64 | 3.54, 0.89 | 11.1 8.4 10.2 | 466 |
| 144 | 5.14, 1.84 | 4.05, 0.71 | 4.70, 1.06 | 16.8 11.7 14.3 | 495 |
| 148 | 7.69, 3.71 | 5.06, 0.99 | 6.20, 1.75 | 25.2 15.3 19.4 | 755 |
| 152 | 8.06, 10.45 | 6.12, 1.84 | 7.33, 4.18 | 37.0 19.3 25.4 | 1728 |
| 156 | -0.88, 11.89 | 6.84, 3.41 | 5.09, 5.38 | 46.7 23.2 25.4 | 2770 |
| 160 | -1.87, 5.77 | 4.78, 4.94 | 6.07, 3.96 | 41.8 24.0 23.0 | 2536 |
| 164 | 1.03, 5.11 | 4.81, 4.22 | 9.15, 5.70 | 27.5 21.9 30.2 | 2225 |
| 168 | 1.08, 7.92 | 4.55, 4.77 | 10.84, 13.12 | 35.7 23.3 41.4 | 3256 |
| 172 | -4.03, 7.89 | 3.59, 4.13 | -4.44, 19.80 | 52.1 20.6 58.2 | 5061 |
| 176 | -3.78, 3.57 | 4.95, 3.05 | -7.29, 7.59 | 57.3 19.0 63.8 | 4246 |
| 180 | -2.72, 2.59 | 6.83, 3.98 | -4.56, 3.96 | 53.5 24.3 60.7 | 3645 |
| 184 | -2.08, 1.59 | 7.86, 6.64 | -2.73, 2.95 | 55.5 30.4 51.5 | 3446 |
| 188 | -1.20, 1.17 | 5.41, 8.98 | -1.84, 2.51 | 46.6 34.1 44.1 | 3437 |
| 192 | -0.49, 0.99 | 6.01, 9.88 | -0.56, 2.47 | 30.9 35.9 28.0 | 3058 |
| 196 | 0.12, 1.15 | 1.88, 16.81 | -0.85, 3.73 | 14.9 49.0 32.9 | 4098 |
| 200 | 0.50, 1.51 | -7.87, 12.02 | -1.94, 2.64 | 11.8 62.0 44.7 | 4765 |
| 204 | 0.12, 2.15 | -7.38, 4.74 | -1.48, 1.82 | 19.3 70.8 43.5 | 4470 |
| 208 | -0.68, 1.61 | -5.01, 2.32 | -1.35, 1.44 | 30.6 73.2 45.5 | 4083 |
| 212 | -0.54, 0.76 | -3.47, 1.31 | -1.08, 0.77 | 37.2 74.3 53.5 | 3415 |
| 216 | -0.07, 0.40 | -2.37, 0.84 | -0.55, 0.44 | 26.7 73.5 50.5 | 2572 |
| 220 | 0.28, 0.26 | -1.58, 0.59 | -0.13, 0.31 | 9.2 70.7 35.5 | 1836 |
| 224 | 0.55, 0.20 | -1.00, 0.44 | 0.19, 0.24 | 2.6 65.8 13.7 | 1306 |
| 228 | 0.76, 0.16 | -0.55, 0.35 | 0.44, 0.19 | 0.6 57.2 4.3 | 955 |
| 232 | 0.94, 0.13 | -0.18, 0.28 | 0.66, 0.16 | 0.1 41.4 1.3 | 650 |
| 236 | 1.09, 0.11 | 0.12, 0.23 | 0.84, 0.14 | 0.1 18.1 0.3 | 385 |
| 240 | 1.23, 0.10 | 0.37, 0.19 | 1.00, 0.12 | 0.3 6.0 0.1 | 257 |
| 244 | 1.35, 0.08 | 0.59, 0.17 | 1.14, 0.10 | 0.6 1.9 0.2 | 196 |
| 248 | 1.45, 0.08 | 0.78, 0.14 | 1.27, 0.09 | 0.9 0.6 0.4 | 159 |
| 252 | 1.55, 0.07 | 0.94, 0.13 | 1.38, 0.08 | 1.2 0.1 0.7 | 134 |
| 256 | 1.63, 0.06 | 1.09, 0.11 | 1.48, 0.07 | 1.5 0.1 1.0 | 116 |
| 260 | 1.71, 0.06 | 1.22, 0.10 | 1.57, 0.07 | 1.8 0.3 1.3 | 102 |
| 264 | 1.79, 0.05 | 1.33, 0.09 | 1.66, 0.06 | 2.1 0.5 1.6 | 90.3 |
| 268 | 1.85, 0.05 | 1.44, 0.08 | 1.73, 0.06 | 2.3 0.8 1.9 | 81.2 |
| 272 | 1.91, 0.04 | 1.53, 0.07 | 1.81, 0.05 | 2.6 1.1 2.2 | 73.6 |
| 276 | 1.97, 0.04 | 1.62, 0.07 | 1.87, 0.05 | 2.8 1.5 2.4 | 67.2 |

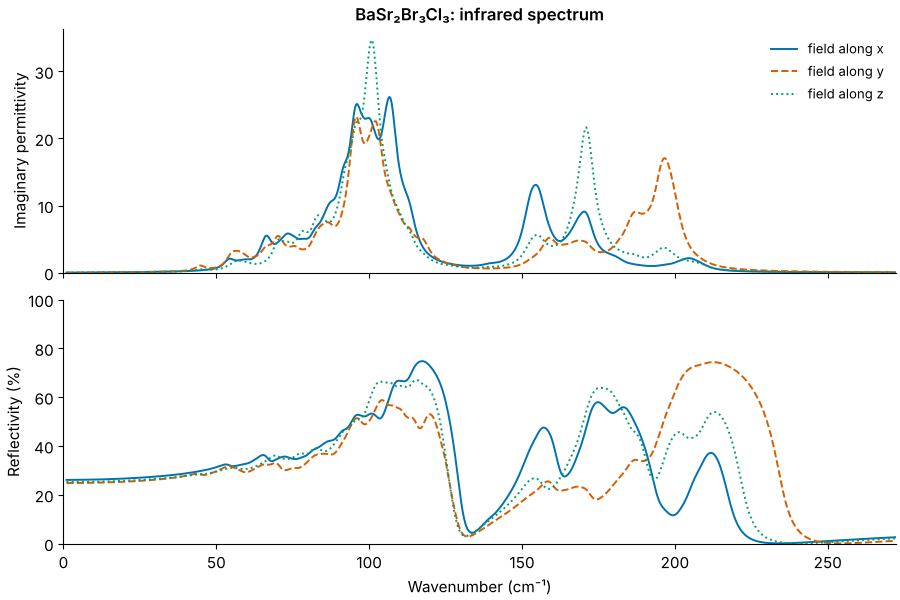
The imaginary permittivity (top) and the reflectivity at normal incidence (bottom) of ordering F1-22 (P1), for light polarised along each Cartesian axis. Each line has an assumed width of 3 cm⁻¹ plus 2% of its frequency.

Without damping, the widest bands of negative permittivity are 113–130 cm⁻¹ along x; 200–234 cm⁻¹ along y; 209–222 cm⁻¹ along z. Any weak mode's break ends a band here, so the whole band can be much wider. The widest bands were found on a grid that stops at some weak modes' narrow breaks and steps over others; with no break under 0.5 cm⁻¹ ending one, the widest is 171–185 cm⁻¹ along z; only bands with an end that moves by over 3% are named, and only for this ordering.

## Error bars

The whole strength is 1215 ± 69 km/mol per formula unit. Worked out again, it changes by 68.3 with the Born charges raised by the program's estimate of their error. With the field's response in HSE06 instead it is 1230 km/mol per formula unit, which the error bar leaves out.

The error bars are numerical, and rounded up. They leave out the functional's own error, which is usually the larger, and all effects of temperature.

## Limits

Widths are assumed. Overtones, combinations, free carriers and the shifts that a powder's grains cause are left out.
